# Phonon polaritons: Be6Si2SeCl24, polymorph F2

The nominal charges in Be6Si2SeCl24 are Be +2, Si +4, Se +4 and Cl -1.

The state of this polymorph that was run is F2-1.

The modes are from r²SCAN+rVV10, and the response to a field from r²SCAN, in our DFT code.

Light and a polar vibration of the same frequency mix into a phonon polariton. Its wave vector is k = 2πν√ε(ν), where ε(ν) is ε∞ plus each mode's S/(ν₀² − ν²). The strengths S follow from the Born charges and the modes, and are printed in the log of the infrared spectrum.

With ε∞ of 2.750, 2.689 and 2.789 along x, y and z, and without damping, these give the following. A dash marks a negative permittivity, at which no wave travels. Only the diagonal is used, which is approximate in a crystal of this low symmetry.

| cm⁻¹ | ε xx | ε yy | ε zz | k/2π along x, y, z's fields (cm⁻¹) |
| --- | --- | --- | --- | --- |
| 10.4 | 3.68 | 3.44 | 4.08 | 20 19 21 |
| 20.4 | 3.68 | 3.45 | 4.08 | 39 38 41 |
| 30.4 | 3.70 | 3.46 | 4.10 | 58 57 62 |
| 40.4 | 3.74 | 3.53 | 4.13 | 78 76 82 |
| 50.4 | 3.85 | 3.54 | 4.13 | 99 95 102 |
| 60.4 | 3.67 | 3.50 | 4.22 | 116 113 124 |
| 70.4 | 3.73 | 3.42 | 4.05 | 136 130 142 |
| 80.4 | 3.68 | 3.43 | 4.26 | 154 149 166 |
| 90.4 | 3.76 | 3.60 | 4.16 | 175 171 184 |
| 100.4 | 3.95 | 3.54 | 4.25 | 200 189 207 |
| 110.4 | 3.56 | 3.51 | 4.13 | 208 207 224 |
| 120.4 | 3.71 | 3.77 | 4.78 | 232 234 263 |
| 130.4 | 3.69 | 3.13 | 3.88 | 250 231 257 |
| 140.4 | 3.80 | 3.36 | 4.11 | 274 257 285 |
| 150.4 | 4.06 | 3.48 | 4.83 | 303 281 331 |
| 160.4 | 4.00 | 3.73 | 5.06 | 321 310 361 |
| 170.4 | 4.08 | 3.19 | 4.32 | 344 304 354 |
| 180.4 | 3.61 | 3.40 | 4.30 | 343 333 374 |
| 190.4 | 3.95 | 3.53 | 4.43 | 378 357 401 |
| 200.4 | 4.15 | 3.73 | 4.72 | 408 387 435 |
| 210.4 | 4.22 | 4.13 | 5.50 | 432 427 493 |
| 220.4 | 6.48 | 2.33 | 3.08 | 561 336 387 |
| 230.4 | 3.95 | 3.34 | 4.02 | 458 421 462 |
| 240.4 | 4.57 | 3.64 | 4.39 | 514 458 504 |
| 250.4 | 5.29 | 3.96 | 4.77 | 576 498 547 |
| 260.4 | 6.98 | 4.66 | 5.53 | 688 562 613 |
| 270.4 | 23.99 | 9.64 | 10.45 | 1324 839 874 |
| 280.4 | -2.32 | 1.19 | 2.09 | – 306 405 |
| 290.4 | 0.95 | 2.46 | 3.34 | 283 455 531 |
| 300.4 | 1.89 | 2.84 | 3.77 | 413 506 583 |
| 310.4 | 2.34 | 3.05 | 4.03 | 475 542 623 |
| 320.4 | 2.61 | 3.19 | 4.13 | 518 572 651 |
| 330.4 | 2.81 | 3.42 | 4.39 | 554 611 692 |
| 340.4 | 2.95 | 3.51 | 4.57 | 585 638 727 |
| 350.4 | 3.08 | 3.82 | 4.83 | 615 685 770 |
| 360.4 | 3.20 | 4.72 | 5.33 | 645 783 832 |
| 370.4 | 3.26 | -3.07 | 2.70 | 669 – 609 |
| 380.4 | 3.44 | 2.34 | 5.15 | 706 582 863 |
| 390.4 | 2.56 | 1.92 | -0.74 | 624 541 – |
| 400.4 | 3.50 | 2.93 | 4.88 | 749 685 884 |
| 410.4 | 3.72 | 3.13 | 5.82 | 791 726 990 |
| 420.4 | 3.62 | 3.21 | 5.02 | 800 753 942 |
| 430.4 | 3.90 | 3.35 | 6.16 | 850 787 1069 |
| 440.4 | 3.43 | 3.29 | 2.87 | 816 799 746 |
| 450.4 | 4.29 | 3.56 | 7.37 | 933 849 1222 |
| 460.4 | 4.71 | 3.72 | 8.95 | 999 888 1378 |
| 470.4 | 5.43 | 3.95 | 11.80 | 1097 935 1616 |
| 480.4 | 7.32 | 4.43 | 19.50 | 1300 1011 2121 |
| 490.4 | 36.85 | 10.75 | 143.28 | 2977 1608 5870 |
| 500.4 | -1.38 | 2.81 | -17.68 | – 839 – |
| 510.4 | 1.43 | 3.54 | -6.28 | 611 961 – |
| 520.4 | 2.40 | 3.93 | -2.74 | 806 1032 – |
| 530.4 | 2.99 | 4.30 | -0.93 | 917 1100 – |
| 540.4 | 3.48 | 4.76 | 0.27 | 1008 1179 280 |
| 550.4 | 4.02 | 5.45 | 1.26 | 1103 1285 618 |
| 560.4 | 4.74 | 6.76 | 2.40 | 1220 1457 868 |
| 570.4 | 6.21 | 13.13 | 5.67 | 1421 2067 1359 |
| 580.4 | 8.95 | 8.55 | 6.93 | 1736 1697 1528 |
| 590.4 | 14.87 | -197.58 | -32.77 | 2277 – – |
| 600.4 | -34.38 | 29.91 | -5.07 | – 3284 – |
| 610.4 | -4.21 | -2.15 | -0.67 | – – – |
| 620.4 | -1.34 | -1.29 | -7.10 | – – – |
| 630.4 | 0.02 | 4.49 | -0.09 | 100 1336 – |
| 640.4 | 0.43 | -0.05 | 0.41 | 418 – 410 |
| 650.4 | 0.84 | 0.65 | 0.75 | 596 524 563 |
| 660.4 | 1.12 | 1.04 | 0.99 | 699 673 656 |
| 670.4 | 1.32 | 1.03 | 1.13 | 771 679 713 |
| 680.4 | 1.49 | 1.38 | 1.30 | 829 800 775 |
| 690.4 | 1.62 | 1.55 | 1.42 | 878 860 822 |
| 700.4 | 1.71 | 1.62 | 1.52 | 916 893 863 |
| 710.4 | 1.80 | 1.74 | 1.60 | 953 936 900 |
| 720.4 | 1.88 | 1.82 | 1.68 | 987 971 934 |
| 730.4 | 1.94 | 1.89 | 1.75 | 1017 1003 965 |
| 740.4 | 1.99 | 1.94 | 1.81 | 1045 1032 995 |
| 750.4 | 2.04 | 1.99 | 1.86 | 1072 1060 1023 |
| 760.4 | 2.08 | 2.04 | 1.91 | 1098 1086 1050 |
| 770.4 | 2.12 | 2.08 | 1.95 | 1123 1111 1076 |
| 780.4 | 2.16 | 2.11 | 1.99 | 1146 1135 1101 |
| 790.4 | 2.19 | 2.15 | 2.03 | 1169 1158 1125 |
| 800.4 | 2.22 | 2.17 | 2.06 | 1192 1180 1149 |
| 810.4 | 2.24 | 2.20 | 2.09 | 1213 1202 1172 |
| 820.4 | 2.27 | 2.22 | 2.12 | 1235 1223 1194 |
| 830.4 | 2.29 | 2.25 | 2.15 | 1256 1244 1217 |
| 840.4 | 2.31 | 2.27 | 2.17 | 1277 1265 1238 |
| 850.4 | 2.33 | 2.28 | 2.19 | 1297 1285 1260 |
| 860.4 | 2.34 | 2.30 | 2.22 | 1317 1305 1281 |

Where some of the whole tensor's principal values are negative and others positive the crystal is hyperbolic, and guides light on cones. These are the ranges over which the number of negative values stays the same, leaving out those narrower than 3 cm⁻¹:

| From (cm⁻¹) | To (cm⁻¹) | Signs |
| --- | --- | --- |
| 273 | 295 | one principal value negative |
| 368 | 373 | one principal value negative |
| 492 | 551 | one principal value negative |
| 573 | 577 | one principal value negative |
| 583 | 587 | one principal value negative |
| 590 | 595 | two negative |
| 602 | 606 | two negative |
| 606 | 611 | all three negative |
| 614 | 619 | two negative |
| 620 | 627 | two negative |
| 633 | 642 | one principal value negative |

A flat face binds a surface polariton near where ε rises through −1, and a small sphere resonates where it rises through −2. Taking each axis as if it were isotropic, and leaving out crossings that lie within 1 cm⁻¹ of a mode with strength along that axis:

| Axis | ε = −1 (cm⁻¹) | ε = −2 (cm⁻¹) |
| --- | --- | --- |
| x | 282, 501, 588, 592, 623 | 499, 588, 617 |
| y | 276, 371, 494, 575, 614, 621, 635 | 276, 371, 493, 575, 611, 634 |
| z | 276, 530, 574, 586, 594, 603, 610, 625 | 275, 524, 586, 593, 602, 608, 623 |

With a break of under 0.5 cm⁻¹ taken as none, the widest band in which ε is under −1 is 598.8–622.6 cm⁻¹ along x, 600.7–614.3 cm⁻¹ along y and 491.7–529.9 cm⁻¹ along z. Such a band can end within 1 cm⁻¹ of a mode, and so at a crossing that the table leaves out.

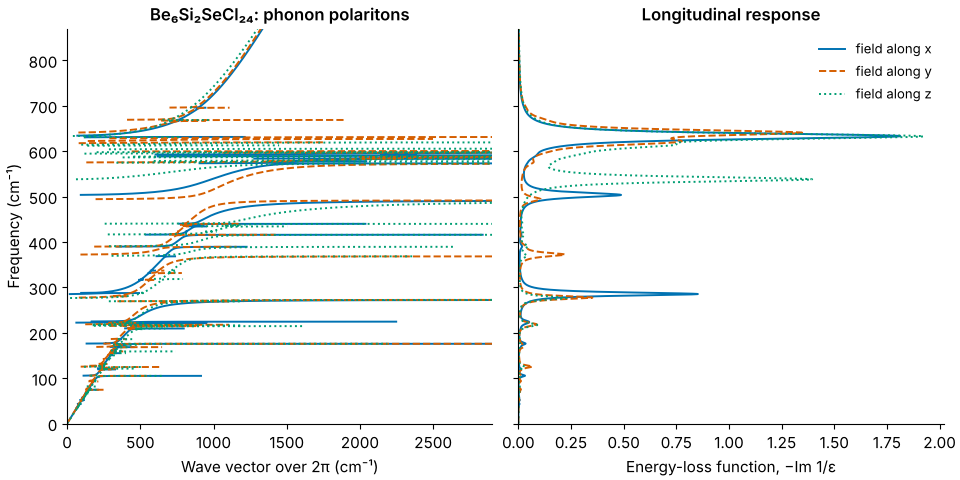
Left: the dispersion of light in polymorph F2 of Be6Si2SeCl24, without damping, for a field along each Cartesian axis. No wave travels where a curve is missing. Right: the energy-loss function with the assumed widths, which peaks at the longitudinal frequencies.

The widest ranges over which it is hyperbolic without a break, on a grid with steps of 0.14 cm⁻¹, are 492–551, 273–295 and 583–601 cm⁻¹.
